# The melt: density, structure, diffusion, conductivity and viscosity: Sr3Sn2Mo7O28, polymorph F1

The nominal charges in Sr3Sn2Mo7O28 are Sr +2, Sn +4, Mo +6 and O -2.

Classical molecular dynamics of the melt in a learned interatomic potential, with diffusion from mean squared displacements and viscosity from the Green–Kubo relation. A melt has no memory of a polymorph, so this holds for the composition. The box holds 320 atoms for 82 ps, so the melt cannot part into two liquids or lose a gas as a real one might, and diffusion in so small a box is somewhat too slow. The nuclei are classical, and the potential has no explicit electrons.

A box of 320 atoms was melted at 1960 K and drawn out into a cube. Copies were run at 1.05, 1.2 and 1.35 times 1390 K, from which a slab of polymorph F1 showed signs of melting beside its melt in the runs on the crystal. The melting point may lie well below that. Each settled for 12 ps and was measured for 20 ps at zero pressure, and then ran for 50 ps at its mean volume with a weak thermostat. The time step was 2 fs.

A run is left out if it swelled to over 2.5 times the volume of the crystal at rest, as when something boils off, or if its volume drifted steadily by over 6% from the first three tenths of the measured stretch to the last three. So is any run hotter than one that swelled.

| T (K) | Volume over the crystal's | Drift (%) | Kept |
| --- | --- | --- | --- |
| 1460 | 1.45 ± 0.03 | 0.9 | yes |
| 1670 | 1.45 ± 0.02 | 2.9 | yes |
| 1880 | 1.51 ± 0.02 | 0.5 | yes |

## Density and heat capacity

The enthalpy is measured from the crystal at rest, whose volume is 12.78 Å³ per atom. Errors are from five blocks, and are doubled, since a melt's blocks are correlated. The density is 1.66054 × 40.498/V, where 40.498 is the mean atomic mass.

| T set (K) | T found (K) | Enthalpy (meV/atom) | V (Å³/atom) | Density (g/cm³) |
| --- | --- | --- | --- | --- |
| 1460 | 1436 | 475.9 ± 8.2 | 18.50 ± 0.43 | 3.636 ± 0.084 |
| 1670 | 1655 | 554.2 ± 3.9 | 18.59 ± 0.24 | 3.617 ± 0.047 |
| 1880 | 1908 | 640.2 ± 5.2 | 19.27 ± 0.29 | 3.491 ± 0.053 |

A melt that is still settling, or boiling, shows a drift. These are successive tenths of each measured stretch, as the enthalpy and V.

| Tenth | 1460 K | 1670 K | 1880 K |
| --- | --- | --- | --- |
| 1 | 489.4, 18.85 | 549.1, 18.32 | 627.2, 18.51 |
| 2 | 474.0, 18.93 | 552.4, 18.37 | 642.8, 19.48 |
| 3 | 489.3, 18.22 | 536.6, 18.17 | 657.5, 19.44 |
| 4 | 479.3, 18.25 | 566.0, 18.50 | 637.2, 19.53 |
| 5 | 471.1, 17.74 | 551.5, 18.71 | 635.7, 19.00 |
| 6 | 452.7, 17.96 | 559.2, 18.57 | 632.6, 19.30 |
| 7 | 463.8, 18.53 | 558.0, 18.82 | 654.0, 19.67 |
| 8 | 478.6, 18.42 | 546.2, 19.15 | 635.2, 19.77 |
| 9 | 475.5, 18.87 | 571.0, 18.68 | 636.8, 19.01 |
| 10 | 484.8, 19.19 | 551.6, 18.64 | 643.3, 18.95 |

A straight line's slope is Σ (T − T̄) y / Σ (T − T̄)², with the temperatures found, and its error is from the points' errors or their scatter, whichever is larger. With y = ln V the expansion is 9.80/111585 = 88 ± 58 × 10⁻⁶/K, and with y the enthalpy the heat capacity is 38838/111585 = 0.3481 meV/K per atom, or 4.04 ± 0.24 k.

## Structure

g(r) is the density of one element's atoms at a distance r from another's, over their mean density. It was gathered in steps of 0.05 Å, and is printed in steps of 0.1 Å from the first that isn't empty.

At 1460 K:

| r (Å) | O–O | O–Sr | O–Mo | O–Sn | Sr–Sr | Sr–Mo | Sr–Sn | Mo–Mo | Mo–Sn | Sn–Sn |
| --- | --- | --- | --- | --- | --- | --- | --- | --- | --- | --- |
| 1.55 | 0 | 0 | 0.13 | 0 | 0 | 0 | 0 | 0 | 0 | 0 |
| 1.65 | 0 | 0 | 4.62 | 0 | 0 | 0 | 0 | 0 | 0 | 0 |
| 1.75 | 0 | 0 | 11.56 | 0.16 | 0 | 0 | 0 | 0 | 0 | 0 |
| 1.85 | 0 | 0 | 6.50 | 2.94 | 0 | 0 | 0 | 0 | 0 | 0 |
| 1.95 | 0 | 0 | 2.49 | 7.99 | 0 | 0 | 0 | 0 | 0 | 0 |
| 2.05 | 0 | 0.04 | 0.93 | 7.60 | 0 | 0 | 0 | 0 | 0 | 0 |
| 2.15 | 0.01 | 0.38 | 0.44 | 4.23 | 0 | 0 | 0 | 0 | 0 | 0 |
| 2.25 | 0.09 | 1.22 | 0.28 | 1.84 | 0 | 0 | 0 | 0 | 0 | 0 |
| 2.35 | 0.24 | 2.37 | 0.21 | 0.84 | 0 | 0 | 0 | 0 | 0 | 0 |
| 2.45 | 0.57 | 3.11 | 0.17 | 0.45 | 0 | 0 | 0 | 0 | 0 | 0 |
| 2.55 | 1.09 | 2.93 | 0.17 | 0.29 | 0 | 0 | 0 | 0 | 0 | 0 |
| 2.65 | 1.78 | 2.50 | 0.15 | 0.20 | 0 | 0 | 0 | 0 | 0 | 0 |
| 2.75 | 2.35 | 2.02 | 0.16 | 0.15 | 0 | 0 | 0 | 0 | 0 | 0.04 |
| 2.85 | 2.61 | 1.51 | 0.19 | 0.16 | 0 | 0 | 0 | 0.02 | 0.07 | 0.36 |
| 2.95 | 2.37 | 1.11 | 0.22 | 0.17 | 0 | 0.02 | 0 | 0.07 | 0.17 | 1.72 |
| 3.05 | 1.92 | 0.89 | 0.27 | 0.20 | 0 | 0.13 | 0 | 0.12 | 0.49 | 3.54 |
| 3.15 | 1.48 | 0.72 | 0.35 | 0.22 | 0 | 0.34 | 0.07 | 0.23 | 0.97 | 4.15 |
| 3.25 | 1.21 | 0.64 | 0.43 | 0.31 | 0 | 0.65 | 0.22 | 0.40 | 1.59 | 4.15 |
| 3.35 | 0.97 | 0.61 | 0.53 | 0.37 | 0.02 | 1.01 | 0.56 | 0.62 | 2.29 | 4.20 |
| 3.45 | 0.87 | 0.58 | 0.63 | 0.47 | 0.04 | 1.59 | 0.97 | 0.82 | 3.00 | 4.95 |
| 3.55 | 0.78 | 0.53 | 0.71 | 0.60 | 0.09 | 1.92 | 0.94 | 1.01 | 3.87 | 4.75 |
| 3.65 | 0.78 | 0.56 | 0.84 | 0.71 | 0.16 | 2.27 | 1.21 | 1.08 | 3.95 | 3.65 |
| 3.75 | 0.73 | 0.58 | 0.93 | 0.87 | 0.33 | 2.81 | 1.48 | 1.16 | 3.23 | 3.10 |
| 3.85 | 0.73 | 0.64 | 1.01 | 0.99 | 0.43 | 3.13 | 1.45 | 0.93 | 2.36 | 2.09 |
| 3.95 | 0.73 | 0.66 | 1.11 | 1.07 | 0.52 | 3.37 | 1.41 | 0.83 | 1.26 | 1.06 |
| 4.05 | 0.73 | 0.73 | 1.16 | 1.25 | 0.72 | 3.32 | 1.41 | 0.81 | 0.70 | 0.57 |
| 4.15 | 0.73 | 0.81 | 1.25 | 1.27 | 0.81 | 2.95 | 1.20 | 0.93 | 0.51 | 0.46 |
| 4.25 | 0.74 | 0.88 | 1.31 | 1.44 | 0.68 | 2.38 | 1.12 | 0.99 | 0.44 | 0.29 |
| 4.35 | 0.75 | 0.97 | 1.31 | 1.44 | 0.99 | 1.68 | 1.06 | 1.04 | 0.37 | 0.16 |
| 4.45 | 0.78 | 1.07 | 1.33 | 1.53 | 1.03 | 1.38 | 0.85 | 1.08 | 0.41 | 0.15 |
| 4.55 | 0.81 | 1.16 | 1.28 | 1.66 | 1.04 | 1.05 | 0.82 | 1.17 | 0.41 | 0.21 |
| 4.65 | 0.88 | 1.26 | 1.24 | 1.65 | 0.96 | 0.82 | 0.60 | 1.20 | 0.51 | 0.18 |
| 4.75 | 0.92 | 1.28 | 1.16 | 1.57 | 0.90 | 0.70 | 0.59 | 1.24 | 0.54 | 0.23 |
| 4.85 | 0.98 | 1.35 | 1.12 | 1.44 | 0.92 | 0.63 | 0.48 | 1.24 | 0.58 | 0.30 |
| 4.95 | 1.03 | 1.42 | 1.02 | 1.25 | 0.91 | 0.61 | 0.50 | 1.23 | 0.67 | 0.42 |
| 5.05 | 1.09 | 1.47 | 0.98 | 1.05 | 0.87 | 0.64 | 0.59 | 1.25 | 0.73 | 0.30 |
| 5.15 | 1.14 | 1.40 | 0.90 | 0.90 | 0.91 | 0.63 | 0.73 | 1.24 | 0.73 | 0.56 |
| 5.25 | 1.16 | 1.35 | 0.90 | 0.82 | 0.96 | 0.62 | 0.71 | 1.19 | 0.81 | 0.60 |
| 5.35 | 1.17 | 1.24 | 0.91 | 0.74 | 0.91 | 0.59 | 0.76 | 1.16 | 0.86 | 0.50 |
| 5.45 | 1.18 | 1.12 | 0.92 | 0.73 | 0.97 | 0.62 | 0.85 | 1.16 | 0.91 | 0.61 |
| 5.55 | 1.18 | 1.03 | 0.91 | 0.74 | 0.98 | 0.65 | 0.96 | 1.08 | 0.89 | 0.66 |
| 5.65 | 1.15 | 0.93 | 0.94 | 0.70 | 0.86 | 0.66 | 1.04 | 1.10 | 0.97 | 0.80 |
| 5.75 | 1.12 | 0.87 | 0.96 | 0.68 | 0.94 | 0.69 | 1.09 | 1.08 | 1.02 | 0.68 |
| 5.85 | 1.08 | 0.84 | 0.96 | 0.70 | 1.07 | 0.71 | 1.17 | 0.99 | 1.10 | 0.69 |
| 5.95 | 1.04 | 0.78 | 0.99 | 0.75 | 1.09 | 0.73 | 1.29 | 1.05 | 1.09 | 0.77 |

At 1670 K:

| r (Å) | O–O | O–Sr | O–Mo | O–Sn | Sr–Sr | Sr–Mo | Sr–Sn | Mo–Mo | Mo–Sn | Sn–Sn |
| --- | --- | --- | --- | --- | --- | --- | --- | --- | --- | --- |
| 1.55 | 0 | 0 | 0.17 | 0 | 0 | 0 | 0 | 0 | 0 | 0 |
| 1.65 | 0 | 0 | 4.84 | 0 | 0 | 0 | 0 | 0 | 0 | 0 |
| 1.75 | 0 | 0 | 11.09 | 0.23 | 0 | 0 | 0 | 0 | 0 | 0 |
| 1.85 | 0 | 0 | 6.62 | 3.14 | 0 | 0 | 0 | 0 | 0 | 0 |
| 1.95 | 0 | 0.01 | 2.64 | 7.58 | 0 | 0 | 0 | 0 | 0 | 0 |
| 2.05 | 0 | 0.06 | 0.96 | 7.47 | 0 | 0 | 0 | 0 | 0 | 0 |
| 2.15 | 0.03 | 0.46 | 0.42 | 4.35 | 0 | 0 | 0 | 0 | 0 | 0 |
| 2.25 | 0.09 | 1.34 | 0.27 | 1.95 | 0 | 0 | 0 | 0 | 0 | 0 |
| 2.35 | 0.27 | 2.32 | 0.20 | 0.92 | 0 | 0 | 0 | 0 | 0 | 0 |
| 2.45 | 0.59 | 2.98 | 0.15 | 0.48 | 0 | 0 | 0 | 0 | 0 | 0 |
| 2.55 | 1.13 | 2.79 | 0.15 | 0.30 | 0 | 0 | 0 | 0 | 0 | 0 |
| 2.65 | 1.76 | 2.32 | 0.16 | 0.18 | 0 | 0 | 0 | 0 | 0 | 0 |
| 2.75 | 2.32 | 1.88 | 0.17 | 0.19 | 0 | 0 | 0 | 0 | 0.01 | 0.12 |
| 2.85 | 2.53 | 1.41 | 0.19 | 0.17 | 0 | 0 | 0 | 0.01 | 0.05 | 0.36 |
| 2.95 | 2.36 | 1.11 | 0.21 | 0.19 | 0 | 0.02 | 0 | 0.05 | 0.20 | 1.08 |
| 3.05 | 1.93 | 0.91 | 0.30 | 0.19 | 0 | 0.13 | 0.03 | 0.15 | 0.54 | 2.16 |
| 3.15 | 1.52 | 0.79 | 0.35 | 0.26 | 0 | 0.40 | 0.07 | 0.32 | 1.14 | 1.93 |
| 3.25 | 1.19 | 0.72 | 0.43 | 0.30 | 0.01 | 0.75 | 0.23 | 0.36 | 1.78 | 2.13 |
| 3.35 | 0.98 | 0.65 | 0.55 | 0.43 | 0.03 | 1.33 | 0.33 | 0.52 | 2.78 | 2.17 |
| 3.45 | 0.89 | 0.61 | 0.66 | 0.47 | 0.04 | 1.59 | 0.65 | 0.70 | 3.31 | 2.45 |
| 3.55 | 0.80 | 0.56 | 0.75 | 0.61 | 0.16 | 2.05 | 0.89 | 0.84 | 4.19 | 2.77 |
| 3.65 | 0.75 | 0.58 | 0.85 | 0.69 | 0.21 | 2.28 | 1.05 | 0.84 | 4.58 | 2.84 |
| 3.75 | 0.73 | 0.62 | 0.92 | 0.84 | 0.36 | 2.72 | 1.14 | 0.87 | 3.97 | 2.74 |
| 3.85 | 0.75 | 0.65 | 0.99 | 0.97 | 0.53 | 3.05 | 1.20 | 0.77 | 2.74 | 1.20 |
| 3.95 | 0.75 | 0.69 | 1.07 | 1.10 | 0.61 | 3.31 | 1.40 | 0.83 | 1.56 | 1.05 |
| 4.05 | 0.75 | 0.77 | 1.18 | 1.23 | 0.71 | 3.27 | 1.33 | 0.79 | 0.89 | 0.45 |
| 4.15 | 0.74 | 0.81 | 1.24 | 1.29 | 0.89 | 2.68 | 1.13 | 0.91 | 0.59 | 0.36 |
| 4.25 | 0.74 | 0.89 | 1.30 | 1.42 | 0.98 | 2.21 | 1.22 | 1.01 | 0.44 | 0.26 |
| 4.35 | 0.75 | 0.98 | 1.31 | 1.55 | 0.95 | 1.51 | 0.99 | 1.15 | 0.42 | 0.20 |
| 4.45 | 0.78 | 1.03 | 1.30 | 1.64 | 1.00 | 1.21 | 0.93 | 1.16 | 0.42 | 0.09 |
| 4.55 | 0.83 | 1.11 | 1.27 | 1.66 | 0.96 | 1.09 | 0.82 | 1.23 | 0.53 | 0.14 |
| 4.65 | 0.87 | 1.21 | 1.23 | 1.67 | 0.97 | 0.88 | 0.78 | 1.26 | 0.56 | 0.23 |
| 4.75 | 0.91 | 1.30 | 1.17 | 1.65 | 1.00 | 0.75 | 0.66 | 1.23 | 0.58 | 0.29 |
| 4.85 | 0.98 | 1.33 | 1.08 | 1.49 | 0.95 | 0.68 | 0.73 | 1.24 | 0.53 | 0.35 |
| 4.95 | 1.04 | 1.40 | 1.03 | 1.31 | 0.74 | 0.61 | 0.71 | 1.27 | 0.66 | 0.41 |
| 5.05 | 1.09 | 1.40 | 0.99 | 1.08 | 0.95 | 0.60 | 0.72 | 1.23 | 0.68 | 0.60 |
| 5.15 | 1.13 | 1.37 | 0.93 | 0.89 | 0.80 | 0.57 | 0.72 | 1.24 | 0.77 | 0.59 |
| 5.25 | 1.15 | 1.35 | 0.92 | 0.81 | 0.88 | 0.60 | 0.77 | 1.22 | 0.75 | 0.74 |
| 5.35 | 1.19 | 1.22 | 0.90 | 0.73 | 0.90 | 0.61 | 0.86 | 1.18 | 0.79 | 0.78 |
| 5.45 | 1.18 | 1.12 | 0.93 | 0.68 | 0.82 | 0.62 | 0.98 | 1.17 | 0.81 | 0.80 |
| 5.55 | 1.17 | 1.00 | 0.93 | 0.65 | 0.91 | 0.63 | 1.10 | 1.12 | 0.82 | 0.91 |
| 5.65 | 1.15 | 0.93 | 0.95 | 0.65 | 0.84 | 0.63 | 1.15 | 1.15 | 0.88 | 1.03 |
| 5.75 | 1.12 | 0.88 | 0.96 | 0.68 | 0.94 | 0.70 | 1.26 | 1.07 | 0.88 | 1.04 |
| 5.85 | 1.09 | 0.86 | 0.97 | 0.72 | 0.91 | 0.72 | 1.27 | 1.08 | 0.87 | 1.23 |
| 5.95 | 1.06 | 0.83 | 1.00 | 0.72 | 0.95 | 0.77 | 1.42 | 1.06 | 0.91 | 1.21 |

At 1880 K:

| r (Å) | O–O | O–Sr | O–Mo | O–Sn | Sr–Sr | Sr–Mo | Sr–Sn | Mo–Mo | Mo–Sn | Sn–Sn |
| --- | --- | --- | --- | --- | --- | --- | --- | --- | --- | --- |
| 1.55 | 0 | 0 | 0.25 | 0 | 0 | 0 | 0 | 0 | 0 | 0 |
| 1.65 | 0 | 0 | 5.11 | 0.01 | 0 | 0 | 0 | 0 | 0 | 0 |
| 1.75 | 0 | 0 | 11.17 | 0.42 | 0 | 0 | 0 | 0 | 0 | 0 |
| 1.85 | 0 | 0 | 6.65 | 3.56 | 0 | 0 | 0 | 0 | 0 | 0 |
| 1.95 | 0 | 0 | 2.80 | 7.57 | 0 | 0 | 0 | 0 | 0 | 0 |
| 2.05 | 0 | 0.11 | 1.13 | 6.91 | 0 | 0 | 0 | 0 | 0 | 0 |
| 2.15 | 0.04 | 0.54 | 0.48 | 4.05 | 0 | 0 | 0 | 0 | 0 | 0 |
| 2.25 | 0.12 | 1.47 | 0.29 | 1.98 | 0 | 0 | 0 | 0 | 0 | 0 |
| 2.35 | 0.31 | 2.38 | 0.22 | 0.97 | 0 | 0 | 0 | 0 | 0 | 0 |
| 2.45 | 0.67 | 2.81 | 0.17 | 0.58 | 0 | 0 | 0 | 0 | 0 | 0 |
| 2.55 | 1.17 | 2.66 | 0.15 | 0.40 | 0 | 0 | 0 | 0 | 0 | 0 |
| 2.65 | 1.77 | 2.22 | 0.16 | 0.27 | 0 | 0 | 0 | 0 | 0.01 | 0 |
| 2.75 | 2.31 | 1.74 | 0.17 | 0.22 | 0 | 0 | 0 | 0.01 | 0.02 | 0.08 |
| 2.85 | 2.39 | 1.42 | 0.20 | 0.27 | 0 | 0 | 0 | 0.05 | 0.04 | 0.83 |
| 2.95 | 2.28 | 1.14 | 0.24 | 0.23 | 0 | 0.02 | 0.02 | 0.07 | 0.23 | 1.87 |
| 3.05 | 1.92 | 0.97 | 0.29 | 0.24 | 0 | 0.18 | 0.02 | 0.14 | 0.57 | 3.16 |
| 3.15 | 1.51 | 0.81 | 0.36 | 0.28 | 0 | 0.42 | 0.10 | 0.29 | 1.21 | 2.72 |
| 3.25 | 1.23 | 0.73 | 0.44 | 0.37 | 0.03 | 0.85 | 0.27 | 0.46 | 1.68 | 3.48 |
| 3.35 | 1.02 | 0.66 | 0.53 | 0.43 | 0.04 | 1.29 | 0.38 | 0.63 | 2.42 | 3.27 |
| 3.45 | 0.89 | 0.63 | 0.64 | 0.55 | 0.06 | 1.54 | 0.53 | 0.80 | 3.24 | 3.61 |
| 3.55 | 0.83 | 0.60 | 0.73 | 0.65 | 0.18 | 2.07 | 0.84 | 0.97 | 3.64 | 4.02 |
| 3.65 | 0.78 | 0.61 | 0.80 | 0.75 | 0.22 | 2.41 | 1.01 | 1.09 | 3.62 | 3.63 |
| 3.75 | 0.76 | 0.64 | 0.90 | 0.85 | 0.36 | 2.68 | 1.08 | 1.02 | 3.30 | 3.44 |
| 3.85 | 0.75 | 0.65 | 0.99 | 1.00 | 0.58 | 3.08 | 1.32 | 0.87 | 2.39 | 2.55 |
| 3.95 | 0.74 | 0.68 | 1.07 | 1.12 | 0.53 | 3.06 | 1.32 | 0.80 | 1.57 | 1.87 |
| 4.05 | 0.74 | 0.75 | 1.12 | 1.25 | 0.78 | 2.92 | 1.21 | 0.80 | 1.02 | 1.03 |
| 4.15 | 0.74 | 0.82 | 1.23 | 1.32 | 1.00 | 2.60 | 1.10 | 0.87 | 0.67 | 0.61 |
| 4.25 | 0.75 | 0.91 | 1.23 | 1.42 | 0.95 | 2.01 | 0.98 | 0.91 | 0.54 | 0.49 |
| 4.35 | 0.78 | 0.98 | 1.27 | 1.52 | 0.93 | 1.73 | 1.00 | 0.96 | 0.56 | 0.26 |
| 4.45 | 0.80 | 1.03 | 1.28 | 1.58 | 1.06 | 1.40 | 0.77 | 1.05 | 0.61 | 0.28 |
| 4.55 | 0.83 | 1.11 | 1.27 | 1.62 | 1.00 | 1.05 | 0.69 | 1.15 | 0.59 | 0.29 |
| 4.65 | 0.88 | 1.18 | 1.23 | 1.63 | 1.02 | 0.89 | 0.68 | 1.12 | 0.63 | 0.31 |
| 4.75 | 0.92 | 1.29 | 1.16 | 1.55 | 1.00 | 0.79 | 0.54 | 1.20 | 0.62 | 0.31 |
| 4.85 | 0.98 | 1.37 | 1.12 | 1.44 | 0.82 | 0.72 | 0.61 | 1.21 | 0.68 | 0.40 |
| 4.95 | 1.01 | 1.40 | 1.05 | 1.34 | 0.92 | 0.69 | 0.64 | 1.24 | 0.70 | 0.42 |
| 5.05 | 1.07 | 1.41 | 0.98 | 1.15 | 1.08 | 0.66 | 0.67 | 1.18 | 0.73 | 0.55 |
| 5.15 | 1.10 | 1.36 | 0.95 | 0.97 | 0.99 | 0.64 | 0.74 | 1.20 | 0.78 | 0.53 |
| 5.25 | 1.14 | 1.26 | 0.96 | 0.84 | 0.94 | 0.66 | 0.65 | 1.15 | 0.84 | 0.66 |
| 5.35 | 1.18 | 1.18 | 0.93 | 0.78 | 0.93 | 0.70 | 0.77 | 1.13 | 0.86 | 0.84 |
| 5.45 | 1.16 | 1.12 | 0.92 | 0.76 | 0.98 | 0.67 | 0.86 | 1.19 | 0.90 | 0.85 |
| 5.55 | 1.17 | 1.01 | 0.92 | 0.71 | 0.78 | 0.68 | 0.93 | 1.08 | 0.94 | 0.81 |
| 5.65 | 1.15 | 0.96 | 0.93 | 0.72 | 0.93 | 0.68 | 0.85 | 1.13 | 0.98 | 0.96 |
| 5.75 | 1.12 | 0.88 | 0.96 | 0.74 | 0.94 | 0.66 | 1.09 | 1.09 | 0.97 | 0.97 |
| 5.85 | 1.08 | 0.86 | 0.97 | 0.76 | 1.02 | 0.74 | 1.19 | 1.11 | 1.00 | 0.89 |
| 5.95 | 1.05 | 0.83 | 0.98 | 0.75 | 1.15 | 0.77 | 1.25 | 1.08 | 1.05 | 1.00 |

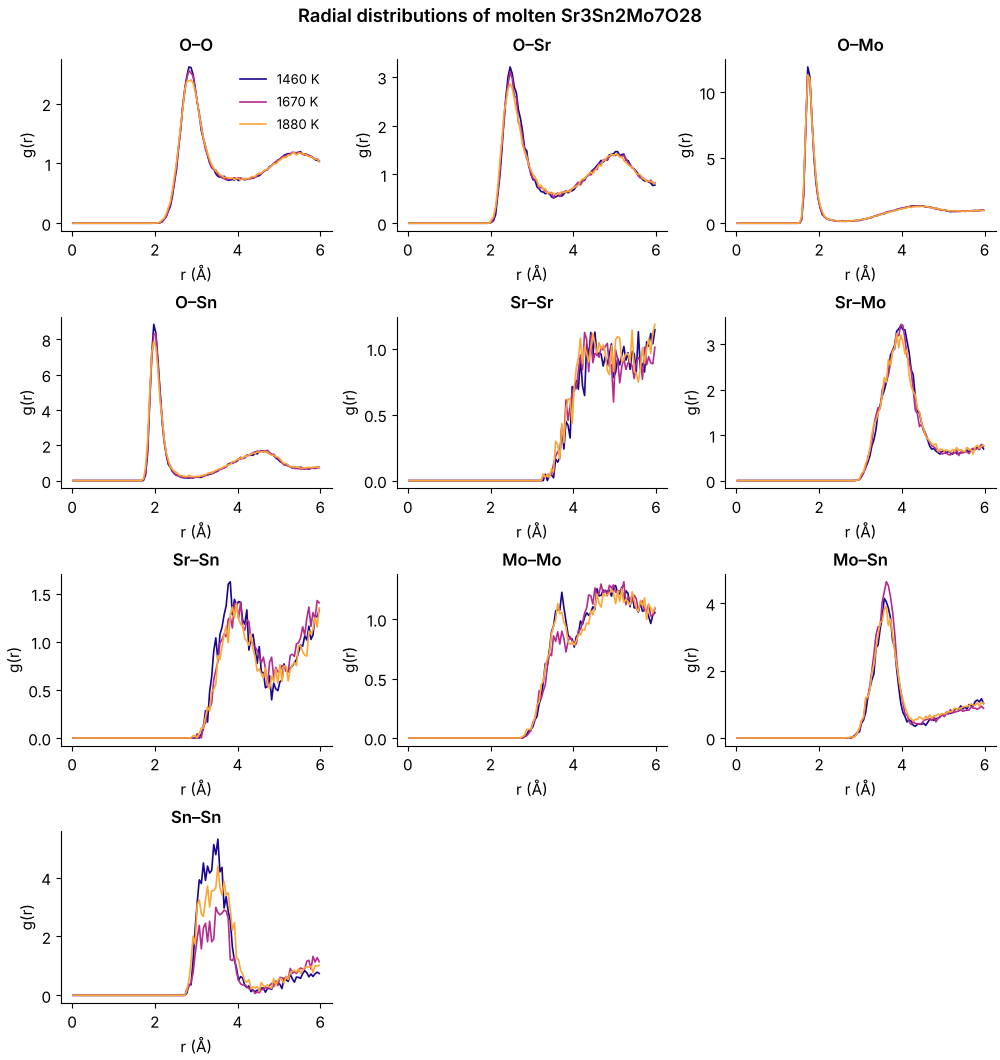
The radial distribution of each pair of elements in molten Sr3Sn2Mo7O28, at 1460, 1670 and 1880 K.

The number of neighbours is the integral of 4πr²ρ g(r) out to the minimum after the first peak, on the finer steps. A peak under 0.8 doesn't count, and a pair is left out unless g(r), smoothed, then falls to under 1 and under 0.6 of the peak within the range gathered.

| T (K) | Pair | Peak (Å) | Height | Minimum (Å) | Of the second round the first | Of the first round the second |
| --- | --- | --- | --- | --- | --- | --- |
| 1460 | O–O | 2.83 | 2.6 | 3.85 | 8.89 | 8.89 |
| 1670 | O–O | 2.83 | 2.6 | 3.75 | 8.34 | 8.34 |
| 1880 | O–O | 2.88 | 2.4 | 4.10 | 9.93 | 9.93 |
| 1460 | O–Sr | 2.48 | 3.2 | 3.60 | 0.80 | 7.43 |
| 1670 | O–Sr | 2.48 | 3.1 | 3.55 | 0.77 | 7.16 |
| 1880 | O–Sr | 2.48 | 2.9 | 3.60 | 0.76 | 7.08 |
| 1460 | O–Mo | 1.73 | 11.9 | 2.65 | 1.08 | 4.33 |
| 1670 | O–Mo | 1.73 | 11.2 | 2.55 | 1.07 | 4.26 |
| 1880 | O–Mo | 1.73 | 11.3 | 2.60 | 1.07 | 4.28 |
| 1460 | O–Sn | 1.98 | 8.8 | 2.85 | 0.39 | 5.43 |
| 1670 | O–Sn | 2.02 | 8.3 | 2.90 | 0.39 | 5.47 |
| 1880 | O–Sn | 1.98 | 7.9 | 3.00 | 0.39 | 5.45 |
| 1460 | Sr–Mo | 3.98 | 3.4 | 5.40 | 7.07 | 3.03 |
| 1670 | Sr–Mo | 3.98 | 3.4 | 5.20 | 6.51 | 2.79 |
| 1880 | Sr–Mo | 3.88 | 3.2 | 5.20 | 6.32 | 2.71 |
| 1460 | Sr–Sn | 3.83 | 1.6 | 4.95 | 0.93 | 1.40 |
| 1670 | Sr–Sn | 4.08 | 1.4 | 5.00 | 0.95 | 1.42 |
| 1880 | Sr–Sn | 3.98 | 1.4 | 4.80 | 0.74 | 1.11 |
| 1460 | Mo–Sn | 3.58 | 4.1 | 4.40 | 1.12 | 3.94 |
| 1670 | Mo–Sn | 3.62 | 4.6 | 4.40 | 1.29 | 4.53 |
| 1880 | Mo–Sn | 3.62 | 3.9 | 4.30 | 1.12 | 3.90 |
| 1460 | Sn–Sn | 3.53 | 5.3 | 4.45 | 1.59 | 1.59 |
| 1670 | Sn–Sn | 3.68 | 2.9 | 4.50 | 1.01 | 1.01 |
| 1880 | Sn–Sn | 3.53 | 4.4 | 4.45 | 1.48 | 1.48 |

## Diffusion

The mean squared displacement of O, in Å²:

| Time (ps) | 1460 K | 1670 K | 1880 K |
| --- | --- | --- | --- |
| 0.1 | 0.48 | 0.53 | 0.63 |
| 0.2 | 0.88 | 0.98 | 1.23 |
| 0.3 | 1.19 | 1.34 | 1.73 |
| 0.4 | 1.44 | 1.63 | 2.16 |
| 0.7 | 2.00 | 2.31 | 3.20 |
| 1.2 | 2.69 | 3.21 | 4.56 |
| 1.9 | 3.53 | 4.26 | 6.25 |
| 3.1 | 4.73 | 5.79 | 8.78 |
| 5.0 | 6.50 | 7.84 | 12.25 |
| 7.5 | 8.73 | 10.27 | 16.39 |
| 10.0 | 11.04 | 12.67 | 20.51 |
| 12.5 | 13.13 | 15.17 | 24.20 |
| 15.0 | 15.04 | 17.37 | 28.06 |
| 17.5 | 16.73 | 19.36 | 31.70 |
| 20.0 | 18.52 | 21.37 | 35.73 |

The mean squared displacement of Sr, in Å²:

| Time (ps) | 1460 K | 1670 K | 1880 K |
| --- | --- | --- | --- |
| 0.1 | 0.29 | 0.32 | 0.38 |
| 0.2 | 0.65 | 0.74 | 0.89 |
| 0.3 | 0.91 | 1.05 | 1.32 |
| 0.4 | 1.14 | 1.32 | 1.69 |
| 0.7 | 1.58 | 1.90 | 2.59 |
| 1.2 | 2.08 | 2.65 | 3.76 |
| 1.9 | 2.69 | 3.53 | 5.34 |
| 3.1 | 3.69 | 4.84 | 7.91 |
| 5.0 | 4.93 | 6.87 | 11.94 |
| 7.5 | 6.52 | 9.14 | 17.04 |
| 10.0 | 7.88 | 11.62 | 22.61 |
| 12.5 | 9.39 | 13.78 | 27.28 |
| 15.0 | 10.68 | 15.99 | 33.74 |
| 17.5 | 11.70 | 17.60 | 37.66 |
| 20.0 | 12.35 | 18.99 | 42.07 |

The mean squared displacement of Mo, in Å²:

| Time (ps) | 1460 K | 1670 K | 1880 K |
| --- | --- | --- | --- |
| 0.1 | 0.18 | 0.20 | 0.23 |
| 0.2 | 0.42 | 0.47 | 0.57 |
| 0.3 | 0.62 | 0.70 | 0.89 |
| 0.4 | 0.78 | 0.88 | 1.16 |
| 0.7 | 1.12 | 1.28 | 1.81 |
| 1.2 | 1.52 | 1.81 | 2.64 |
| 1.9 | 2.02 | 2.42 | 3.73 |
| 3.1 | 2.73 | 3.41 | 5.45 |
| 5.0 | 3.84 | 4.84 | 8.01 |
| 7.5 | 5.32 | 6.61 | 11.19 |
| 10.0 | 6.90 | 8.54 | 14.54 |
| 12.5 | 8.40 | 10.56 | 17.53 |
| 15.0 | 9.75 | 12.38 | 20.64 |
| 17.5 | 10.98 | 14.01 | 23.44 |
| 20.0 | 12.19 | 15.66 | 26.89 |

The mean squared displacement of Sn, in Å²:

| Time (ps) | 1460 K | 1670 K | 1880 K |
| --- | --- | --- | --- |
| 0.1 | 0.15 | 0.16 | 0.20 |
| 0.2 | 0.30 | 0.33 | 0.42 |
| 0.3 | 0.43 | 0.49 | 0.63 |
| 0.4 | 0.54 | 0.61 | 0.81 |
| 0.7 | 0.76 | 0.86 | 1.24 |
| 1.2 | 1.00 | 1.20 | 1.80 |
| 1.9 | 1.29 | 1.61 | 2.53 |
| 3.1 | 1.71 | 2.22 | 3.80 |
| 5.0 | 2.29 | 3.24 | 5.53 |
| 7.5 | 3.04 | 4.27 | 7.94 |
| 10.0 | 3.87 | 5.54 | 9.91 |
| 12.5 | 4.37 | 6.59 | 12.51 |
| 15.0 | 4.81 | 7.68 | 15.04 |
| 17.5 | 5.48 | 8.71 | 17.76 |
| 20.0 | 6.17 | 9.40 | 20.29 |

D is a sixth of the slope between a tenth and four tenths of the run, with an error from resampling the atoms. The table has it in 10⁻⁵ cm²/s, which is a tenth of an Å²/ps.

| Element | 1460 K | 1670 K | 1880 K |
| --- | --- | --- | --- |
| O | 1.33 ± 0.08 | 1.51 ± 0.07 | 2.59 ± 0.14 |
| Sr | 0.84 ± 0.15 | 1.37 ± 0.16 | 3.40 ± 0.55 |
| Mo | 0.93 ± 0.09 | 1.22 ± 0.10 | 2.08 ± 0.19 |
| Sn | 0.42 ± 0.07 | 0.70 ± 0.11 | 1.64 ± 0.26 |

## Ionic conductivity

If the ions moved independently with their nominal charges, σ would be Σ N q² D / (V kT), which is 16.02 S/cm when q is in e, D in Å²/ps, V in Å³ and kT in eV. At 1460 K that is 16.02 × (224 × 2² × 0.1335 + 24 × 2² × 0.0843 + 56 × 6² × 0.0933 + 16 × 4² × 0.0416)/(5918 × 0.1258) = 7.02 S/cm. Ions that are bound in a complex move together and carry less. So the second value uses the growth of the squared total dipole, Σ q r, between 1 and 3 ps, in the place of 6 t Σ N q² D. Its error is from five blocks.

| T (K) | Independent (S/cm) | Dipole's growth over 6 t V (e²/Å ps) | Together (S/cm) |
| --- | --- | --- | --- |
| 1460 | 7.02 ± 0.43 | 6.04e-3 ± 1.08e-3 | 0.77 ± 0.14 |
| 1670 | 7.71 ± 0.38 | 6.47e-3 ± 2.49e-3 | 0.72 ± 0.28 |
| 1880 | 11.63 ± 0.66 | 1.26e-2 ± 2.99e-3 | 1.24 ± 0.30 |

## Viscosity

The viscosity is V/kT times the integral of a shear stress's correlation with itself. Five independent shear stresses were followed, each in two halves of the run, and the error is the standard error of those ten. The table has the integral in mPa s against its upper limit.

| Limit (ps) | 1460 K | 1670 K | 1880 K |
| --- | --- | --- | --- |
| 0.2 | 2.10 ± 0.16 | 1.81 ± 0.13 | 1.44 ± 0.08 |
| 0.4 | 3.01 ± 0.27 | 2.47 ± 0.26 | 1.83 ± 0.15 |
| 0.6 | 3.74 ± 0.43 | 3.01 ± 0.36 | 2.05 ± 0.21 |
| 0.8 | 4.32 ± 0.55 | 3.50 ± 0.44 | 2.23 ± 0.26 |
| 1.0 | 4.84 ± 0.69 | 3.90 ± 0.53 | 2.38 ± 0.31 |
| 1.2 | 5.27 ± 0.79 | 4.18 ± 0.59 | 2.56 ± 0.35 |
| 1.4 | 5.62 ± 0.94 | 4.44 ± 0.66 | 2.68 ± 0.39 |
| 1.6 | 5.96 ± 1.12 | 4.83 ± 0.73 | 2.86 ± 0.45 |
| 1.8 | 6.34 ± 1.26 | 5.10 ± 0.81 | 2.97 ± 0.49 |
| 2.0 | 6.91 ± 1.39 | 5.19 ± 0.87 | 3.09 ± 0.51 |
| 2.2 | 7.28 ± 1.49 | 5.32 ± 0.91 | 3.20 ± 0.52 |
| 2.4 | 7.59 ± 1.62 | 5.39 ± 0.96 | 3.26 ± 0.58 |
| 2.6 | 7.89 ± 1.71 | 5.73 ± 0.99 | 3.31 ± 0.62 |
| 2.8 | 8.20 ± 1.82 | 5.93 ± 1.04 | 3.31 ± 0.68 |
| 3.0 | 8.67 ± 1.92 | 6.07 ± 1.10 | 3.30 ± 0.75 |
| 3.2 | 8.99 ± 1.97 | 6.15 ± 1.17 | 3.28 ± 0.82 |
| 3.4 | 9.27 ± 2.10 | 6.35 ± 1.24 | 3.18 ± 0.85 |
| 3.6 | 9.56 ± 2.23 | 6.48 ± 1.33 | 3.16 ± 0.87 |
| 3.8 | 9.85 ± 2.37 | 6.65 ± 1.36 | 3.19 ± 0.92 |
| 4.0 | 10.02 ± 2.47 | 6.73 ± 1.40 | 3.18 ± 0.93 |

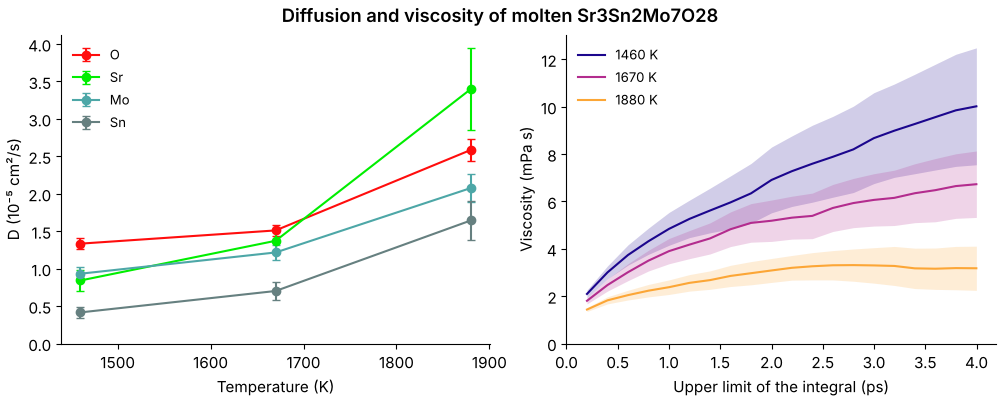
Each element's diffusion coefficient in molten Sr3Sn2Mo7O28 against temperature (left), and the Green–Kubo integral of its shear stress with its standard error (right). Its noise grows with the limit, so a viscosity is read from the first stretch that rises by under 15%, if there is one, and leaves out any later drift.

Noise grows with the limit, so the value taken is the mean over the first stretch, from 0.6, 1, 1.4 or 2 ps to twice that, in which the integral rises by under 15%. Half that stretch's change is added to its error in quadrature. Failing such a stretch the last is used, and gives only a lower limit if the rise is larger than the error. At 1460 K it is over 8.57 ± 2.47 mPa s, from 2 to 4 ps. At 1670 K it is over 6.00 ± 1.36 mPa s, from 2 to 4 ps. At 1880 K it is 3.22 ± 0.73 mPa s, from 2 to 4 ps.
